# Powder patterns and thermal motion: GeRh8Au3, polymorph S1

DFT here is VASP in r²SCAN+rVV10.

GeRh8Au3 is treated as an alloy, with no charges.

The phonons here are calculated in the learned interatomic potential that was used for the structure search.

A powder pattern is how a laboratory would recognise the phase. The lines' places follow from the cell by Bragg's law, λ = 2d sin θ, and their strengths from the structure factor F = Σ f·exp(−2π² g·U·g)·exp(2πi g·r), summed over the atoms. Here g is the reciprocal vector of length 1/d, r an atom's place, U its tensor of mean square displacements, and f its scattering strength. For X-rays f starts at the atomic number and falls with sin θ/λ, and for neutrons it's a fixed length, which doesn't grow with the atomic number. Both come from standard tables for neutral, natural atoms. The wavelength is set to λ = 1.5406 Å (copper Kα₁) throughout.

Polymorph S1's values are those of ordering S1 (I4mm, 48 atoms) alone. It stands for 100% of the weight at 300 K, which is its own and that of any other orderings that weren't calculated and are assigned to it. It is periodic, so disorder among the sites isn't included.

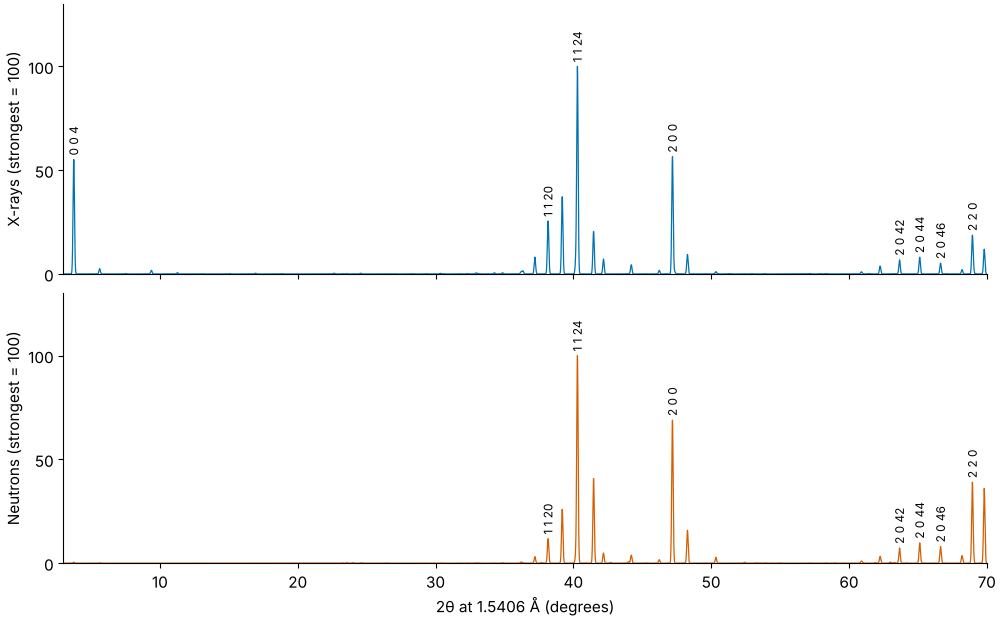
The calculated powder pattern of S1, for X-rays (top) and neutrons (bottom). Lines are given a full width of 0.12°, and some strong peaks are labelled, in the conventional cell of S1, by the reflection that adds the most at their top.

## Polymorph S1

The static cell is still the learned potential's, unrelaxed in DFT. In I4mm, it has a = 3.849, b = 3.849 and c = 94.179 Å, with α = 90.0°, β = 90.0° and γ = 90.0°. No thermal expansion could be calculated for it, so that cell is used, and a warm sample's lines would shift.

Its harmonic phonons in the learned potential aren't all real as interpolated, so no thermal factors are applied, and the lines at high angles are too strong.

### The strongest X-ray line, worked through

For 1 1 24, d = 2.2364 Å, so 2θ = 40.30° and sin θ/λ = 0.2236 per Å. Each element's sum is over its atoms in the calculated cell of 48, and holds their phases.

| Element | f (electrons) | Sum, real part | Imaginary part |
| --- | --- | --- | --- |
| Ge | 24.70 | 1.072 | 3.383 |
| Rh | 34.74 | 23.424 | 6.408 |
| Au | 65.33 | 8.817 | 3.097 |

Adding f times each sum gives |F| = 1504.7 electrons. The line's strength is |F|² times the number of equivalent reflections, 8, times the Lorentz and polarisation factor (1 + cos²2θ)/(sin²θ·cos θ) = 14.2. Neutrons have the same form without the factor 1 + cos²2θ.

### Lines

From 2θ = 3.1° to 70°, 28 distinct reflections reach 1% of the strongest for X-rays or for neutrons. Reflections that overlap are listed apart.

| h k l | d (Å) | 2θ (°) | Equivalents | X-ray F (electrons) | X-ray strength (strongest = 100) | Neutron F (fm) | Neutron strength (strongest = 100) |
| --- | --- | --- | --- | --- | --- | --- | --- |
| 0 0 4 | 23.5448 | 3.75 | 2 | 195.5 | 55.4 | 3.0 | 0.4 |
| 0 0 6 | 15.6965 | 5.63 | 2 | 63.3 | 2.6 | 3.3 | 0.2 |
| 0 0 10 | 9.4179 | 9.38 | 2 | 87.0 | 1.7 | 0.6 | 0.0 |
| 0 0 38 | 2.4784 | 36.22 | 2 | 279.4 | 1.1 | 29.9 | 0.5 |
| 1 1 16 | 2.4703 | 36.34 | 8 | 164.4 | 1.5 | 10.6 | 0.3 |
| 1 1 18 | 2.4145 | 37.21 | 8 | 393.5 | 8.2 | 38.4 | 3.2 |
| 1 1 20 | 2.3564 | 38.16 | 8 | 670.6 | 22.4 | 70.8 | 10.3 |
| 0 0 40 | 2.3545 | 38.19 | 2 | 556.5 | 3.9 | 59.9 | 1.8 |
| 1 1 22 | 2.2967 | 39.19 | 8 | 893.1 | 37.5 | 115.0 | 25.9 |
| 0 0 42 | 2.2424 | 40.18 | 2 | 762.6 | 6.5 | 91.3 | 3.9 |
| 1 1 24 | 2.2364 | 40.30 | 8 | 1504.7 | 100.0 | 231.6 | 100.0 |
| 1 1 26 | 2.1759 | 41.47 | 8 | 705.6 | 20.6 | 152.0 | 40.9 |
| 0 0 44 | 2.1404 | 42.19 | 2 | 850.9 | 7.2 | 106.8 | 4.9 |
| 0 0 46 | 2.0474 | 44.20 | 2 | 703.0 | 4.4 | 98.6 | 3.9 |
| 0 0 48 | 1.9621 | 46.23 | 2 | 463.6 | 1.7 | 67.6 | 1.7 |
| 2 0 0 | 1.9245 | 47.19 | 4 | 1890.8 | 55.4 | 312.5 | 69.1 |
| 2 0 2 | 1.9229 | 47.23 | 8 | 255.6 | 2.0 | 9.2 | 0.1 |
| 0 0 50 | 1.8836 | 48.28 | 2 | 1130.7 | 9.4 | 216.1 | 15.9 |
| 0 0 52 | 1.8111 | 50.34 | 2 | 408.0 | 1.1 | 94.0 | 2.8 |
| 2 0 38 | 1.5200 | 60.90 | 8 | 242.4 | 1.0 | 29.9 | 0.8 |
| 2 0 40 | 1.4901 | 62.26 | 8 | 480.9 | 3.8 | 59.9 | 3.3 |
| 2 0 42 | 1.4604 | 63.67 | 8 | 658.5 | 6.8 | 91.3 | 7.3 |
| 2 0 44 | 1.4311 | 65.13 | 8 | 732.7 | 8.0 | 106.8 | 9.7 |
| 2 0 46 | 1.4022 | 66.64 | 8 | 605.4 | 5.2 | 98.6 | 8.0 |
| 2 0 48 | 1.3739 | 68.20 | 8 | 396.9 | 2.1 | 67.6 | 3.6 |
| 2 2 0 | 1.3608 | 68.95 | 4 | 1620.9 | 17.5 | 312.5 | 38.4 |
| 1 1 60 | 1.3597 | 69.02 | 8 | 331.2 | 1.5 | 43.4 | 1.5 |
| 2 0 50 | 1.3461 | 69.81 | 8 | 959.6 | 11.9 | 216.1 | 36.1 |

## Limits

Texture, absorption, anomalous scattering and diffuse scattering are left out. No thermal factors or expansion could be calculated for S1, since too many of its interpolated phonons in the learned potential are imaginary. Each ordering is periodic, so lines that come only from its order would be weaker, broader or absent in a disordered sample. Neutrons are strongly absorbed by natural Rh, and that absorption is left out.


Relaxed in the learned potential, S1 has the same structure as F2-1, with no atom over 0.01 Å from its counterpart. So the thermal
  motion and expansion here are that one structure's, and can't tell those polymorphs apart.